# Thermoelectric transport: K2Ca2Ge3F18, polymorph F3-1

The bands are VASP's, in r²SCAN, with a Hubbard U where the polymorph has one.

The nominal charges in K2Ca2Ge3F18 are K +1, Ca +2, Ge +4 and F -1.

## Thermoelectric transport in K2Ca2Ge3F18 (F3-1)

The values are those of state F1-1, which stands for the polymorph. The bands, and any rates of scattering, are those of the calculation of the carriers.

### From the bands alone

The Seebeck coefficient S is the mean entropy that a carrier takes with it, over its charge. It depends on how the time between collisions changes with energy, and not on its size, so with few carriers, all of one kind, the bands nearly settle it. Rigid bands are filled to each doping. Two simple models show how much it hangs on the scattering: one time for all carriers, and a rate in proportion to the density of states, as sound waves give. σ/τ is the conductivity for each second of that one time. A mean S is tr(σS)/tr σ, in which each direction counts by its conductivity, so off-diagonal terms can put it outside the three entries shown. The second model's rate can turn the sign of S, which is that model's doing and no prediction. Where heat excites about as many carriers as the doping gives, electrons and holes cancel in S, which then hangs on the gap and on the ratio of their times.

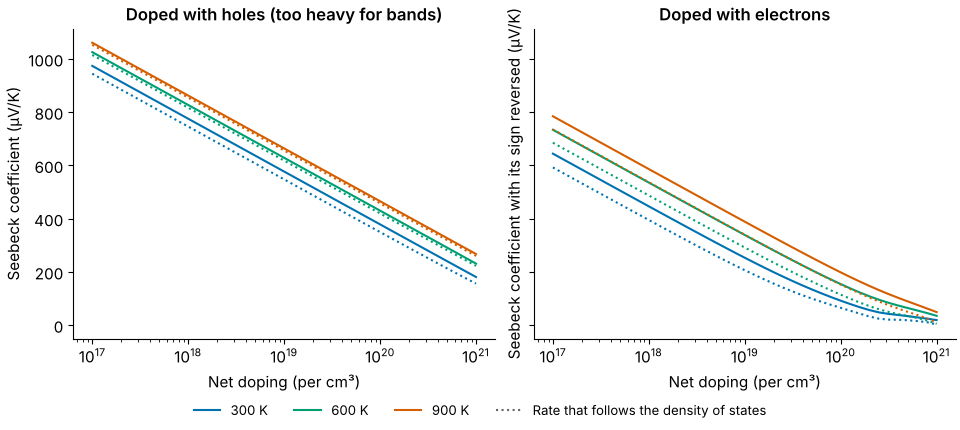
The Seebeck coefficient of K2Ca2Ge3F18 (F3-1) from its bands alone, for grains side by side. Solid lines give every carrier the same time between collisions, and dotted ones a rate of scattering in proportion to the density of states. Where the carriers are too heavy for bands, the values are only formal.

With holes, which are too heavy for band transport, so that these are formal values, BoltzTraP2's sums give the following, with S in μV/K:

| T (K) | Net doping per cm³ | Fermi level into the band (eV) | S xx | S yy | S zz | Mean S | Mean S in the second model | σ/τ (S/(m s)) |
| --- | --- | --- | --- | --- | --- | --- | --- | --- |
| 300 | 10¹⁷ | −0.248 | +976 | +970 | +935 | +974 | +945 | 1.13×10¹⁴ |
| 300 | 3×10¹⁷ | −0.219 | +882 | +875 | +841 | +879 | +850 | 3.39×10¹⁴ |
| 300 | 10¹⁸ | −0.188 | +778 | +772 | +737 | +776 | +746 | 1.13×10¹⁵ |
| 300 | 3×10¹⁸ | −0.160 | +683 | +677 | +642 | +681 | +652 | 3.39×10¹⁵ |
| 300 | 10¹⁹ | −0.129 | +580 | +573 | +539 | +577 | +548 | 1.13×10¹⁶ |
| 300 | 3×10¹⁹ | −0.100 | +485 | +479 | +444 | +483 | +453 | 3.38×10¹⁶ |
| 300 | 10²⁰ | −0.069 | +381 | +375 | +341 | +379 | +350 | 1.12×10¹⁷ |
| 300 | 3×10²⁰ | −0.039 | +286 | +281 | +248 | +284 | +256 | 3.26×10¹⁷ |
| 300 | 10²¹ | −0.004 | +182 | +181 | +151 | +181 | +156 | 9.93×10¹⁷ |
| 600 | 10¹⁷ | −0.544 | +1022 | +1035 | +1047 | +1026 | +1015 | 6.38×10¹³ |
| 600 | 3×10¹⁷ | −0.487 | +927 | +940 | +952 | +931 | +920 | 1.92×10¹⁴ |
| 600 | 10¹⁸ | −0.425 | +824 | +836 | +849 | +827 | +817 | 6.38×10¹⁴ |
| 600 | 3×10¹⁸ | −0.368 | +729 | +742 | +754 | +733 | +722 | 1.91×10¹⁵ |
| 600 | 10¹⁹ | −0.306 | +625 | +638 | +650 | +629 | +618 | 6.38×10¹⁵ |
| 600 | 3×10¹⁹ | −0.249 | +531 | +543 | +556 | +534 | +524 | 1.91×10¹⁶ |
| 600 | 10²⁰ | −0.186 | +427 | +440 | +453 | +430 | +420 | 6.33×10¹⁶ |
| 600 | 3×10²⁰ | −0.129 | +332 | +345 | +360 | +336 | +326 | 1.87×10¹⁷ |
| 600 | 10²¹ | −0.062 | +227 | +242 | +262 | +231 | +223 | 5.89×10¹⁷ |
| 900 | 10¹⁷ | −0.854 | +1055 | +1071 | +1140 | +1061 | +1053 | 4.49×10¹³ |
| 900 | 3×10¹⁷ | −0.769 | +961 | +977 | +1045 | +966 | +959 | 1.35×10¹⁴ |
| 900 | 10¹⁸ | −0.675 | +857 | +873 | +941 | +863 | +855 | 4.49×10¹⁴ |
| 900 | 3×10¹⁸ | −0.590 | +762 | +778 | +847 | +768 | +760 | 1.35×10¹⁵ |
| 900 | 10¹⁹ | −0.497 | +658 | +674 | +743 | +664 | +656 | 4.49×10¹⁵ |
| 900 | 3×10¹⁹ | −0.411 | +564 | +580 | +648 | +570 | +562 | 1.34×10¹⁶ |
| 900 | 10²⁰ | −0.318 | +460 | +476 | +545 | +466 | +458 | 4.47×10¹⁶ |
| 900 | 3×10²⁰ | −0.231 | +365 | +381 | +452 | +371 | +363 | 1.32×10¹⁷ |
| 900 | 10²¹ | −0.134 | +261 | +278 | +353 | +268 | +260 | 4.24×10¹⁷ |

With four different tenths of the k-points left out of the fit, the mean S at 300 K and 10¹⁹ holes per cm³ is +577.2, +577.5, +577.0 and +577.1.

With electrons, BoltzTraP2's sums give the following, with S in μV/K:

| T (K) | Net doping per cm³ | Fermi level into the band (eV) | S xx | S yy | S zz | Mean S | Mean S in the second model | σ/τ (S/(m s)) |
| --- | --- | --- | --- | --- | --- | --- | --- | --- |
| 300 | 10¹⁷ | −0.129 | −646 | −637 | −650 | −644 | −593 | 4.07×10¹⁵ |
| 300 | 3×10¹⁷ | −0.100 | −551 | −543 | −556 | −550 | −498 | 1.22×10¹⁶ |
| 300 | 10¹⁸ | −0.069 | −448 | −439 | −452 | −447 | −395 | 4.06×10¹⁶ |
| 300 | 3×10¹⁸ | −0.039 | −354 | −346 | −359 | −353 | −303 | 1.22×10¹⁷ |
| 300 | 10¹⁹ | −0.003 | −255 | −246 | −260 | −253 | −207 | 4.05×10¹⁷ |
| 300 | 3×10¹⁹ | +0.037 | −170 | −162 | −177 | −169 | −130 | 1.21×10¹⁸ |
| 300 | 10²⁰ | +0.106 | −91 | −93 | −94 | −92 | −65 | 4.02×10¹⁸ |
| 300 | 3×10²⁰ | +0.225 | −44 | −57 | −29 | −44 | −21 | 1.11×10¹⁹ |
| 300 | 10²¹ | +0.473 | −22 | −11 | −26 | −19 | −3 | 3.16×10¹⁹ |
| 600 | 10¹⁷ | −0.312 | −734 | −736 | −733 | −734 | −685 | 3.97×10¹⁵ |
| 600 | 3×10¹⁷ | −0.255 | −639 | −642 | −638 | −639 | −591 | 1.19×10¹⁶ |
| 600 | 10¹⁸ | −0.193 | −535 | −538 | −534 | −536 | −487 | 3.97×10¹⁶ |
| 600 | 3×10¹⁸ | −0.135 | −441 | −444 | −440 | −441 | −393 | 1.19×10¹⁷ |
| 600 | 10¹⁹ | −0.070 | −338 | −342 | −337 | −339 | −292 | 3.96×10¹⁷ |
| 600 | 3×10¹⁹ | −0.005 | −247 | −253 | −244 | −248 | −203 | 1.18×10¹⁸ |
| 600 | 10²⁰ | +0.086 | −154 | −165 | −146 | −155 | −115 | 3.88×10¹⁸ |
| 600 | 3×10²⁰ | +0.214 | −86 | −99 | −74 | −87 | −52 | 1.09×10¹⁹ |
| 600 | 10²¹ | +0.464 | −44 | −20 | −44 | −35 | −5 | 3.03×10¹⁹ |
| 900 | 10¹⁷ | −0.517 | −785 | −793 | −777 | −785 | −735 | 3.81×10¹⁵ |
| 900 | 3×10¹⁷ | −0.432 | −690 | −698 | −683 | −690 | −641 | 1.14×10¹⁶ |
| 900 | 10¹⁸ | −0.339 | −587 | −595 | −579 | −587 | −537 | 3.81×10¹⁶ |
| 900 | 3×10¹⁸ | −0.253 | −492 | −500 | −484 | −492 | −443 | 1.14×10¹⁷ |
| 900 | 10¹⁹ | −0.157 | −389 | −397 | −381 | −389 | −340 | 3.80×10¹⁷ |
| 900 | 3×10¹⁹ | −0.065 | −296 | −305 | −288 | −296 | −248 | 1.13×10¹⁸ |
| 900 | 10²⁰ | +0.051 | −199 | −209 | −188 | −199 | −153 | 3.71×10¹⁸ |
| 900 | 3×10²⁰ | +0.195 | −122 | −126 | −111 | −120 | −78 | 1.05×10¹⁹ |
| 900 | 10²¹ | +0.451 | −63 | −30 | −55 | −49 | −12 | 2.85×10¹⁹ |

With four different tenths of the k-points left out of the fit, the mean S at 300 K and 10¹⁹ electrons per cm³ is −253.6, −250.9, −255.3 and −253.9.

### With calculated scattering

The power factor S²σ needs the time between collisions, which the calculation of the mobility gave state by state. The figure of merit is zT = S²σT/(κₑ + κₗ), where κₑ is the heat that the carriers conduct and κₗ the lattice's. The means are for grains side by side, which is the most that a polycrystal can conduct. In their Seebeck coefficient each direction counts by its conductivity, whereas AMSET's printout, shown with the mobility, has the plain mean. By convention here, the highest power factor is sought only where the Seebeck coefficient is at least 100 μV/K in size, and the highest zT at any doping. L = κₑ/σT is the Lorenz number, which tends to π²k²/3e² in a metal. The lattice's conductivity is the polymorph's mean from its phonons in the learned potential, with that calculation's limits, which grow when it is hot: 0.98 W/(m K) at 300 K, 0.83 W/(m K) at 600 K and 0.78 W/(m K) at 900 K.

With electrons at 300 K, the tensors that AMSET returned give:

| Electrons per cm³ | σ (S/cm) | S (μV/K) | S²σ (μW/(cm K²)) | κₑ (W/(m K)) | L (10⁻⁸ V²/K²) | zT |
| --- | --- | --- | --- | --- | --- | --- |
| 3×10¹⁷ | 0.312 | −501 | 0.0782 | 1.51×10⁻⁴ | 1.61 | 0.0024 |
| 10¹⁸ | 0.988 | −402 | 0.159 | 4.89×10⁻⁴ | 1.65 | 0.0049 |
| 3×10¹⁸ | 2.78 | −313 | 0.272 | 0.00143 | 1.71 | 0.0083 |
| 10¹⁹ | 8.43 | −221 | 0.411 | 0.00459 | 1.82 | 0.013 |
| 3×10¹⁹ | 22.5 | −150 | 0.509 | 0.0129 | 1.91 | 0.015 |
| 10²⁰ | 69.9 | −87 | 0.525 | 0.0404 | 1.93 | 0.015 |
| 3×10²⁰ | 181 | −42 | 0.323 | 0.116 | 2.14 | 0.0089 |

The power factor peaks, between those rows, at 0.543 μW/(cm K²), with 6.3×10¹⁹ electrons per cm³ and S = −109 μV/K. The coarser mesh gives 0.545. The figure of merit peaks, between those rows, at 0.0163, with 6.0×10¹⁹ electrons per cm³ and S = −112 μV/K. The coarser mesh gives 0.0163. The best row has zT = 5.25×10⁻⁵ W/(m K²) × 300 K / (0.0404 + 0.976) W/(m K) = 0.015.

With electrons at 600 K, the tensors that AMSET returned give:

| Electrons per cm³ | σ (S/cm) | S (μV/K) | S²σ (μW/(cm K²)) | κₑ (W/(m K)) | L (10⁻⁸ V²/K²) | zT |
| --- | --- | --- | --- | --- | --- | --- |
| 3×10¹⁷ | 0.119 | −623 | 0.0462 | 1.33×10⁻⁴ | 1.86 | 0.0034 |
| 10¹⁸ | 0.392 | −520 | 0.106 | 4.37×10⁻⁴ | 1.86 | 0.0077 |
| 3×10¹⁸ | 1.16 | −428 | 0.212 | 0.00129 | 1.86 | 0.015 |
| 10¹⁹ | 3.75 | −328 | 0.403 | 0.00421 | 1.87 | 0.029 |
| 3×10¹⁹ | 10.8 | −240 | 0.626 | 0.0123 | 1.90 | 0.045 |
| 10²⁰ | 34.2 | −153 | 0.803 | 0.0398 | 1.94 | 0.056 |
| 3×10²⁰ | 94.2 | −89 | 0.741 | 0.117 | 2.07 | 0.047 |

The power factor peaks, between those rows, at 0.816 μW/(cm K²), with 1.4×10²⁰ electrons per cm³ and S = −131 μV/K. The coarser mesh gives 0.833. The figure of merit peaks, between those rows, at 0.0558, with 1.2×10²⁰ electrons per cm³ and S = −142 μV/K. The coarser mesh gives 0.0570. The best row has zT = 8.03×10⁻⁵ W/(m K²) × 600 K / (0.0398 + 0.827) W/(m K) = 0.056.

With electrons at 900 K, the tensors that AMSET returned give:

| Electrons per cm³ | σ (S/cm) | S (μV/K) | S²σ (μW/(cm K²)) | κₑ (W/(m K)) | L (10⁻⁸ V²/K²) | zT |
| --- | --- | --- | --- | --- | --- | --- |
| 3×10¹⁷ | 0.0747 | −683 | 0.0348 | 1.17×10⁻⁴ | 1.74 | 0.0040 |
| 10¹⁸ | 0.247 | −579 | 0.0831 | 3.87×10⁻⁴ | 1.74 | 0.0096 |
| 3×10¹⁸ | 0.735 | −486 | 0.173 | 0.00115 | 1.74 | 0.020 |
| 10¹⁹ | 2.41 | −384 | 0.355 | 0.00377 | 1.74 | 0.041 |
| 3×10¹⁹ | 7.07 | −293 | 0.606 | 0.0111 | 1.75 | 0.069 |
| 10²⁰ | 22.6 | −198 | 0.884 | 0.0359 | 1.77 | 0.098 |
| 3×10²⁰ | 62.6 | −120 | 0.904 | 0.102 | 1.80 | 0.092 |
| 10²¹ | 160 | −44 | 0.308 | 0.251 | 1.75 | 0.027 |

The power factor peaks, between those rows, at 0.954 μW/(cm K²), with 2.0×10²⁰ electrons per cm³ and S = −149 μV/K. The coarser mesh gives 0.975. The figure of merit peaks, between those rows, at 0.102, with 1.6×10²⁰ electrons per cm³ and S = −163 μV/K. The coarser mesh gives 0.104. The best row has zT = 8.84×10⁻⁵ W/(m K²) × 900 K / (0.0359 + 0.779) W/(m K) = 0.098.

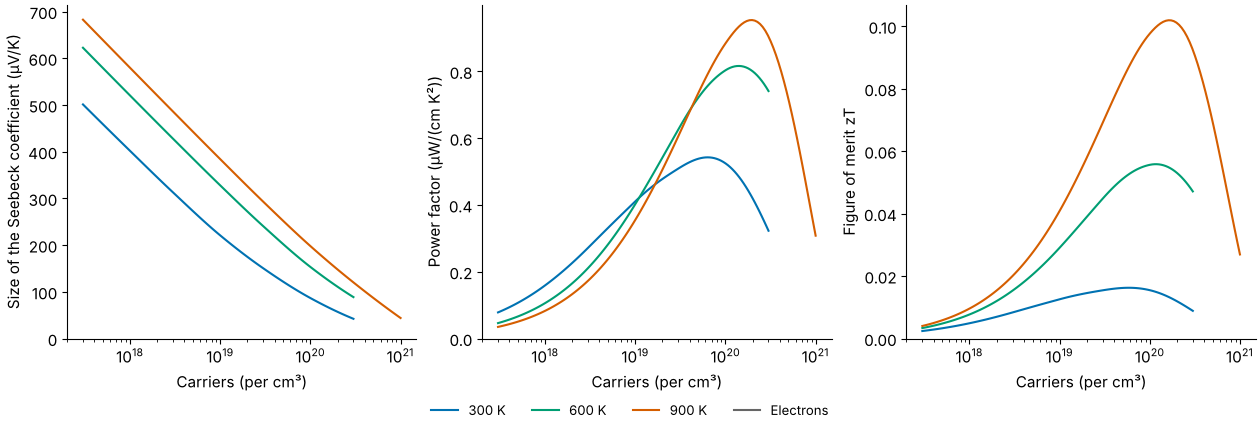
The Seebeck coefficient, power factor and figure of merit of K2Ca2Ge3F18 (F3-1) against doping, for grains side by side, with calculated scattering rates. Each curve ends at 10²¹ per cm³, or sooner where the Fermi level lies too deep in the band for these sums. The free path is too short for the Boltzmann equation for electrons at 600 and 900 K.

### Limits

The error bar on a Seebeck coefficient from the bands alone is its largest change when a tenth of the k-points is left out of the fit. An error bar on a value with calculated scattering is its change on a coarser mesh. That covers the sampling alone, and not the functional or the model. The electrons' coupling to polar phonons is α = 5.4, and AMSET's rates are only of the first order in it, so their mobility from the Boltzmann equation is rough. At 600 and 900 K the electrons' free path is no more than an atomic spacing, so the Boltzmann equation fails there, with all that rests on it. Two of the holes' bands meet within 0.1 eV of the edge. The series rounds such a crossing, which can move the mass by more than its error bar. No power factor is given for holes. The holes' conductivity mass is over 3 electron masses, so they would go only about an atomic spacing between collisions, and band transport doesn't describe them. The holes are so heavy that they may hop, and the Seebeck coefficient of a band then doesn't apply. The error bar on zT also has that of the lattice's conductivity, 32% at 300 K and taken as the same share when hot, added in quadrature. A power factor is only as good as the mobility, whose limits it shares, and so is zT. The bands are taken as rigid, and as they are at 0 K. Whether the crystal can be doped so far, or survives these temperatures, isn't decided here.
